# The melt: density, structure, diffusion, conductivity and viscosity: Eu3Nb4CrO16, polymorph S1

The nominal charges in Eu3Nb4CrO16 are Eu +3, Nb +5, Cr +3 and O -2.

Classical molecular dynamics of the melt in a learned interatomic potential, with diffusion from mean squared displacements and viscosity from the Green–Kubo relation. A melt has no memory of a polymorph, so this holds for the composition. The box holds 432 atoms for 82 ps, so the melt cannot part into two liquids or lose a gas as a real one might, and diffusion in so small a box is somewhat too slow. The nuclei are classical, and the potential has no explicit electrons.

A box of 432 atoms was melted at 3240 K and drawn out into a cube. Copies were run at 1.05, 1.2 and 1.35 times 2430 K, from which a slab of polymorph S1 showed signs of melting beside its melt in the runs on the crystal. The melting point may lie well below that. Each settled for 12 ps and was measured for 20 ps at zero pressure, and then ran for 50 ps at its mean volume with a weak thermostat. The time step was 2 fs.

A run is left out if it swelled to over 2.5 times the volume of the crystal at rest, as when something boils off, or if its volume drifted steadily by over 6% from the first three tenths of the measured stretch to the last three. So is any run hotter than one that swelled.

| T (K) | Volume over the crystal's | Drift (%) | Kept |
| --- | --- | --- | --- |
| 2550 | 1.31 ± 0.01 | 0.8 | yes |
| 2920 | 1.38 ± 0.02 | -1.4 | yes |
| 3280 | 1.44 ± 0.01 | 0.1 | yes |

## Density and heat capacity

The enthalpy is measured from the crystal at rest, whose volume is 12.03 Å³ per atom. Errors are from five blocks, and are doubled, since a melt's blocks are correlated. The density is 1.66054 × 47.312/V, where 47.312 is the mean atomic mass.

| T set (K) | T found (K) | Enthalpy (meV/atom) | V (Å³/atom) | Density (g/cm³) |
| --- | --- | --- | --- | --- |
| 2550 | 2576 | 1018.5 ± 7.8 | 15.77 ± 0.17 | 4.981 ± 0.055 |
| 2920 | 2926 | 1147.4 ± 14.3 | 16.56 ± 0.27 | 4.744 ± 0.078 |
| 3280 | 3238 | 1262.7 ± 11.1 | 17.31 ± 0.12 | 4.539 ± 0.033 |

A melt that is still settling, or boiling, shows a drift. These are successive tenths of each measured stretch, as the enthalpy and V.

| Tenth | 2550 K | 2920 K | 3280 K |
| --- | --- | --- | --- |
| 1 | 1027.6, 15.90 | 1149.3, 16.28 | 1258.1, 17.22 |
| 2 | 1035.6, 15.83 | 1150.6, 16.60 | 1261.1, 17.58 |
| 3 | 1000.8, 15.48 | 1154.1, 16.80 | 1256.3, 16.99 |
| 4 | 1015.3, 15.39 | 1144.6, 17.29 | 1253.7, 17.50 |
| 5 | 1029.0, 15.81 | 1180.1, 16.80 | 1251.8, 17.03 |
| 6 | 1010.7, 15.76 | 1160.0, 16.47 | 1259.0, 17.20 |
| 7 | 1039.1, 15.98 | 1131.8, 16.36 | 1258.9, 17.69 |
| 8 | 998.0, 15.85 | 1119.5, 16.15 | 1259.3, 17.25 |
| 9 | 1003.4, 15.83 | 1143.2, 16.47 | 1299.8, 17.32 |
| 10 | 1025.1, 15.89 | 1140.4, 16.37 | 1269.6, 17.30 |

A straight line's slope is Σ (T − T̄) y / Σ (T − T̄)², with the temperatures found, and its error is from the points' errors or their scatter, whichever is larger. With y = ln V the expansion is 30.80/219363 = 140 ± 20 × 10⁻⁶/K, and with y the enthalpy the heat capacity is 80945/219363 = 0.3690 meV/K per atom, or 4.28 ± 0.24 k.

## Structure

g(r) is the density of one element's atoms at a distance r from another's, over their mean density. It was gathered in steps of 0.05 Å, and is printed in steps of 0.1 Å from the first that isn't empty.

At 2550 K:

| r (Å) | O–O | O–Cr | O–Nb | O–Eu | Cr–Cr | Cr–Nb | Cr–Eu | Nb–Nb | Nb–Eu | Eu–Eu |
| --- | --- | --- | --- | --- | --- | --- | --- | --- | --- | --- |
| 1.45 | 0 | 0.06 | 0 | 0 | 0 | 0 | 0 | 0 | 0 | 0 |
| 1.55 | 0 | 0.66 | 0.03 | 0 | 0 | 0 | 0 | 0 | 0 | 0 |
| 1.65 | 0 | 2.31 | 0.79 | 0 | 0 | 0 | 0 | 0 | 0 | 0 |
| 1.75 | 0 | 3.94 | 3.98 | 0 | 0 | 0 | 0 | 0 | 0 | 0 |
| 1.85 | 0 | 4.57 | 6.14 | 0.08 | 0 | 0 | 0 | 0 | 0 | 0 |
| 1.95 | 0 | 3.96 | 5.15 | 0.48 | 0 | 0 | 0 | 0 | 0 | 0 |
| 2.05 | 0.02 | 2.90 | 3.33 | 1.38 | 0 | 0 | 0 | 0 | 0 | 0 |
| 2.15 | 0.10 | 1.69 | 2.08 | 2.46 | 0 | 0 | 0 | 0 | 0 | 0 |
| 2.25 | 0.24 | 1.17 | 1.25 | 3.01 | 0.11 | 0 | 0 | 0 | 0 | 0 |
| 2.35 | 0.56 | 0.72 | 0.79 | 2.94 | 0.38 | 0 | 0 | 0 | 0 | 0 |
| 2.45 | 0.96 | 0.57 | 0.52 | 2.45 | 0.36 | 0.02 | 0.01 | 0 | 0 | 0 |
| 2.55 | 1.41 | 0.43 | 0.38 | 1.97 | 0.78 | 0.06 | 0 | 0 | 0 | 0 |
| 2.65 | 1.74 | 0.37 | 0.30 | 1.47 | 1.40 | 0.18 | 0.01 | 0.01 | 0 | 0 |
| 2.75 | 1.93 | 0.35 | 0.27 | 1.21 | 1.69 | 0.50 | 0.13 | 0.02 | 0.01 | 0 |
| 2.85 | 1.92 | 0.33 | 0.26 | 0.92 | 2.11 | 0.82 | 0.43 | 0.15 | 0.04 | 0 |
| 2.95 | 1.84 | 0.36 | 0.27 | 0.79 | 3.01 | 1.29 | 0.57 | 0.33 | 0.16 | 0.01 |
| 3.05 | 1.68 | 0.40 | 0.30 | 0.65 | 2.39 | 1.55 | 1.10 | 0.61 | 0.44 | 0.06 |
| 3.15 | 1.46 | 0.49 | 0.36 | 0.63 | 2.40 | 1.75 | 1.46 | 1.02 | 0.91 | 0.13 |
| 3.25 | 1.29 | 0.57 | 0.40 | 0.57 | 2.40 | 1.85 | 1.80 | 1.28 | 1.51 | 0.26 |
| 3.35 | 1.12 | 0.61 | 0.48 | 0.57 | 2.57 | 1.86 | 1.90 | 1.35 | 1.96 | 0.56 |
| 3.45 | 1.02 | 0.71 | 0.55 | 0.55 | 2.52 | 1.93 | 1.89 | 1.54 | 2.25 | 0.77 |
| 3.55 | 0.93 | 0.80 | 0.65 | 0.59 | 2.28 | 1.91 | 2.10 | 1.68 | 2.61 | 1.19 |
| 3.65 | 0.89 | 0.89 | 0.74 | 0.58 | 2.05 | 1.74 | 1.94 | 1.69 | 2.62 | 1.41 |
| 3.75 | 0.85 | 0.96 | 0.88 | 0.66 | 1.50 | 1.48 | 1.90 | 1.76 | 2.49 | 1.52 |
| 3.85 | 0.84 | 1.08 | 0.93 | 0.71 | 0.90 | 1.19 | 1.72 | 1.41 | 2.44 | 1.75 |
| 3.95 | 0.81 | 1.13 | 1.03 | 0.77 | 0.89 | 1.06 | 1.48 | 1.18 | 2.31 | 1.73 |
| 4.05 | 0.81 | 1.21 | 1.11 | 0.86 | 0.90 | 0.89 | 1.34 | 0.99 | 2.00 | 1.73 |
| 4.15 | 0.80 | 1.28 | 1.19 | 0.91 | 0.75 | 0.68 | 1.11 | 0.79 | 1.67 | 1.51 |
| 4.25 | 0.78 | 1.32 | 1.27 | 1.00 | 0.81 | 0.74 | 0.90 | 0.73 | 1.36 | 1.53 |
| 4.35 | 0.79 | 1.34 | 1.30 | 1.06 | 0.52 | 0.61 | 0.82 | 0.69 | 1.11 | 1.41 |
| 4.45 | 0.80 | 1.31 | 1.31 | 1.17 | 0.85 | 0.73 | 0.80 | 0.70 | 0.94 | 1.16 |
| 4.55 | 0.84 | 1.27 | 1.32 | 1.24 | 0.61 | 0.68 | 0.78 | 0.68 | 0.78 | 1.07 |
| 4.65 | 0.87 | 1.27 | 1.27 | 1.28 | 0.78 | 0.68 | 0.63 | 0.71 | 0.70 | 1.00 |
| 4.75 | 0.90 | 1.14 | 1.21 | 1.33 | 0.80 | 0.71 | 0.66 | 0.69 | 0.68 | 0.84 |
| 4.85 | 0.93 | 1.12 | 1.14 | 1.32 | 0.83 | 0.73 | 0.64 | 0.79 | 0.62 | 0.80 |
| 4.95 | 0.99 | 1.03 | 1.09 | 1.29 | 0.66 | 0.81 | 0.66 | 0.80 | 0.63 | 0.77 |
| 5.05 | 1.03 | 1.01 | 1.04 | 1.27 | 0.88 | 0.84 | 0.68 | 0.87 | 0.64 | 0.67 |
| 5.15 | 1.06 | 0.94 | 1.00 | 1.22 | 0.91 | 0.84 | 0.70 | 0.87 | 0.62 | 0.73 |
| 5.25 | 1.10 | 0.92 | 0.95 | 1.15 | 1.05 | 0.92 | 0.74 | 0.89 | 0.65 | 0.70 |
| 5.35 | 1.12 | 0.92 | 0.94 | 1.08 | 0.98 | 1.00 | 0.72 | 0.97 | 0.68 | 0.70 |
| 5.45 | 1.13 | 0.93 | 0.92 | 1.02 | 1.14 | 1.02 | 0.78 | 0.96 | 0.72 | 0.73 |
| 5.55 | 1.12 | 0.87 | 0.94 | 0.98 | 1.10 | 1.05 | 0.78 | 1.05 | 0.74 | 0.72 |
| 5.65 | 1.11 | 0.89 | 0.93 | 0.94 | 1.17 | 1.06 | 0.92 | 1.09 | 0.79 | 0.77 |
| 5.75 | 1.10 | 0.88 | 0.92 | 0.92 | 1.24 | 1.12 | 0.95 | 1.09 | 0.83 | 0.83 |
| 5.85 | 1.08 | 0.88 | 0.92 | 0.88 | 1.18 | 1.10 | 0.97 | 1.08 | 0.89 | 0.81 |
| 5.95 | 1.06 | 0.91 | 0.92 | 0.88 | 1.16 | 1.16 | 1.07 | 1.17 | 0.94 | 0.84 |

At 2920 K:

| r (Å) | O–O | O–Cr | O–Nb | O–Eu | Cr–Cr | Cr–Nb | Cr–Eu | Nb–Nb | Nb–Eu | Eu–Eu |
| --- | --- | --- | --- | --- | --- | --- | --- | --- | --- | --- |
| 1.45 | 0 | 0.17 | 0 | 0 | 0 | 0 | 0 | 0 | 0 | 0 |
| 1.55 | 0 | 0.96 | 0.04 | 0 | 0 | 0 | 0 | 0 | 0 | 0 |
| 1.65 | 0 | 2.84 | 1.08 | 0 | 0 | 0 | 0 | 0 | 0 | 0 |
| 1.75 | 0 | 4.08 | 4.20 | 0.01 | 0 | 0 | 0 | 0 | 0 | 0 |
| 1.85 | 0 | 4.33 | 6.15 | 0.14 | 0 | 0 | 0 | 0 | 0 | 0 |
| 1.95 | 0.01 | 3.72 | 5.10 | 0.66 | 0 | 0 | 0 | 0 | 0 | 0 |
| 2.05 | 0.04 | 2.65 | 3.36 | 1.55 | 0 | 0 | 0 | 0 | 0 | 0 |
| 2.15 | 0.12 | 1.73 | 2.07 | 2.47 | 0 | 0 | 0 | 0 | 0 | 0 |
| 2.25 | 0.29 | 1.10 | 1.28 | 2.86 | 0 | 0 | 0 | 0 | 0 | 0 |
| 2.35 | 0.61 | 0.75 | 0.81 | 2.74 | 0.20 | 0 | 0 | 0 | 0 | 0 |
| 2.45 | 0.97 | 0.52 | 0.58 | 2.34 | 0.51 | 0.04 | 0 | 0 | 0 | 0 |
| 2.55 | 1.35 | 0.45 | 0.42 | 1.88 | 1.00 | 0.06 | 0 | 0 | 0 | 0 |
| 2.65 | 1.65 | 0.43 | 0.33 | 1.50 | 0.92 | 0.25 | 0.05 | 0.02 | 0 | 0 |
| 2.75 | 1.84 | 0.35 | 0.31 | 1.18 | 1.26 | 0.56 | 0.17 | 0.06 | 0.02 | 0 |
| 2.85 | 1.86 | 0.38 | 0.28 | 0.95 | 1.34 | 0.87 | 0.32 | 0.19 | 0.06 | 0.02 |
| 2.95 | 1.80 | 0.44 | 0.30 | 0.84 | 1.85 | 1.34 | 0.70 | 0.45 | 0.22 | 0.05 |
| 3.05 | 1.65 | 0.44 | 0.33 | 0.73 | 1.87 | 1.50 | 1.08 | 0.66 | 0.54 | 0.13 |
| 3.15 | 1.47 | 0.51 | 0.36 | 0.62 | 2.18 | 1.82 | 1.47 | 0.98 | 0.93 | 0.22 |
| 3.25 | 1.31 | 0.57 | 0.41 | 0.63 | 1.71 | 1.85 | 1.64 | 1.19 | 1.45 | 0.36 |
| 3.35 | 1.17 | 0.62 | 0.48 | 0.59 | 1.91 | 1.85 | 1.93 | 1.42 | 1.81 | 0.58 |
| 3.45 | 1.05 | 0.73 | 0.56 | 0.59 | 1.37 | 1.89 | 2.00 | 1.49 | 2.09 | 0.84 |
| 3.55 | 0.97 | 0.79 | 0.63 | 0.61 | 1.72 | 1.84 | 1.95 | 1.64 | 2.35 | 1.21 |
| 3.65 | 0.90 | 0.86 | 0.75 | 0.63 | 1.21 | 1.70 | 1.84 | 1.62 | 2.43 | 1.40 |
| 3.75 | 0.88 | 0.94 | 0.81 | 0.68 | 1.08 | 1.60 | 1.87 | 1.65 | 2.42 | 1.64 |
| 3.85 | 0.87 | 1.00 | 0.90 | 0.70 | 0.89 | 1.23 | 1.67 | 1.45 | 2.43 | 1.56 |
| 3.95 | 0.83 | 1.09 | 0.99 | 0.78 | 0.69 | 1.14 | 1.49 | 1.22 | 2.18 | 1.70 |
| 4.05 | 0.81 | 1.15 | 1.10 | 0.84 | 0.74 | 0.90 | 1.33 | 0.99 | 1.94 | 1.58 |
| 4.15 | 0.80 | 1.21 | 1.18 | 0.92 | 0.57 | 0.86 | 1.19 | 0.88 | 1.65 | 1.63 |
| 4.25 | 0.79 | 1.27 | 1.24 | 1.00 | 0.50 | 0.77 | 0.99 | 0.74 | 1.44 | 1.46 |
| 4.35 | 0.80 | 1.31 | 1.27 | 1.05 | 0.61 | 0.71 | 0.99 | 0.71 | 1.10 | 1.38 |
| 4.45 | 0.82 | 1.33 | 1.29 | 1.12 | 0.52 | 0.75 | 0.84 | 0.67 | 1.02 | 1.15 |
| 4.55 | 0.83 | 1.24 | 1.27 | 1.18 | 0.88 | 0.72 | 0.78 | 0.68 | 0.87 | 1.12 |
| 4.65 | 0.87 | 1.23 | 1.25 | 1.25 | 0.60 | 0.77 | 0.77 | 0.68 | 0.78 | 0.94 |
| 4.75 | 0.91 | 1.16 | 1.22 | 1.28 | 0.70 | 0.76 | 0.64 | 0.73 | 0.72 | 0.91 |
| 4.85 | 0.93 | 1.09 | 1.18 | 1.29 | 0.73 | 0.77 | 0.73 | 0.70 | 0.67 | 0.82 |
| 4.95 | 0.98 | 1.09 | 1.10 | 1.28 | 0.86 | 0.81 | 0.75 | 0.82 | 0.64 | 0.76 |
| 5.05 | 1.01 | 1.01 | 1.05 | 1.23 | 0.85 | 0.80 | 0.73 | 0.86 | 0.68 | 0.77 |
| 5.15 | 1.06 | 1.01 | 1.02 | 1.21 | 0.79 | 0.87 | 0.67 | 0.85 | 0.67 | 0.75 |
| 5.25 | 1.06 | 0.93 | 0.98 | 1.16 | 0.79 | 0.94 | 0.71 | 0.88 | 0.66 | 0.74 |
| 5.35 | 1.10 | 0.97 | 0.97 | 1.09 | 1.03 | 1.03 | 0.79 | 0.98 | 0.73 | 0.72 |
| 5.45 | 1.10 | 0.92 | 0.95 | 1.05 | 0.90 | 0.98 | 0.80 | 1.01 | 0.75 | 0.72 |
| 5.55 | 1.11 | 0.90 | 0.92 | 1.01 | 0.83 | 1.00 | 0.90 | 1.02 | 0.77 | 0.72 |
| 5.65 | 1.10 | 0.93 | 0.93 | 0.98 | 1.05 | 1.09 | 0.87 | 1.06 | 0.77 | 0.77 |
| 5.75 | 1.10 | 0.90 | 0.92 | 0.93 | 0.92 | 1.10 | 0.97 | 1.06 | 0.85 | 0.81 |
| 5.85 | 1.08 | 0.90 | 0.92 | 0.92 | 1.19 | 1.11 | 0.98 | 1.10 | 0.88 | 0.85 |
| 5.95 | 1.05 | 0.92 | 0.92 | 0.89 | 0.97 | 1.09 | 1.03 | 1.11 | 0.94 | 0.83 |

At 3280 K:

| r (Å) | O–O | O–Cr | O–Nb | O–Eu | Cr–Cr | Cr–Nb | Cr–Eu | Nb–Nb | Nb–Eu | Eu–Eu |
| --- | --- | --- | --- | --- | --- | --- | --- | --- | --- | --- |
| 1.35 | 0 | 0 | 0 | 0 | 0 | 0 | 0 | 0 | 0 | 0 |
| 1.45 | 0 | 0.19 | 0 | 0 | 0 | 0 | 0 | 0 | 0 | 0 |
| 1.55 | 0.01 | 1.51 | 0.10 | 0 | 0 | 0 | 0 | 0 | 0 | 0 |
| 1.65 | 0 | 3.28 | 1.36 | 0.01 | 0 | 0 | 0 | 0 | 0 | 0 |
| 1.75 | 0 | 4.31 | 4.51 | 0.02 | 0 | 0 | 0 | 0 | 0 | 0 |
| 1.85 | 0 | 4.13 | 6.10 | 0.21 | 0 | 0 | 0 | 0 | 0 | 0 |
| 1.95 | 0.01 | 3.55 | 4.95 | 0.74 | 0 | 0 | 0 | 0 | 0 | 0 |
| 2.05 | 0.05 | 2.42 | 3.39 | 1.67 | 0 | 0 | 0 | 0 | 0 | 0 |
| 2.15 | 0.15 | 1.62 | 2.12 | 2.36 | 0 | 0 | 0 | 0 | 0 | 0 |
| 2.25 | 0.33 | 1.03 | 1.31 | 2.78 | 0 | 0 | 0 | 0 | 0 | 0 |
| 2.35 | 0.62 | 0.72 | 0.84 | 2.61 | 0.11 | 0 | 0 | 0 | 0 | 0 |
| 2.45 | 0.98 | 0.55 | 0.60 | 2.21 | 0.44 | 0.03 | 0.01 | 0 | 0 | 0 |
| 2.55 | 1.36 | 0.49 | 0.46 | 1.84 | 0.63 | 0.06 | 0.01 | 0 | 0 | 0 |
| 2.65 | 1.58 | 0.43 | 0.36 | 1.51 | 1.01 | 0.31 | 0.08 | 0.01 | 0.01 | 0 |
| 2.75 | 1.75 | 0.38 | 0.32 | 1.20 | 1.13 | 0.61 | 0.15 | 0.06 | 0.02 | 0 |
| 2.85 | 1.83 | 0.41 | 0.31 | 0.98 | 1.84 | 0.88 | 0.45 | 0.19 | 0.10 | 0.02 |
| 2.95 | 1.76 | 0.42 | 0.32 | 0.87 | 1.59 | 1.23 | 0.72 | 0.45 | 0.27 | 0.07 |
| 3.05 | 1.63 | 0.49 | 0.34 | 0.74 | 1.64 | 1.44 | 1.03 | 0.73 | 0.57 | 0.11 |
| 3.15 | 1.48 | 0.49 | 0.38 | 0.70 | 1.54 | 1.64 | 1.58 | 1.10 | 0.91 | 0.19 |
| 3.25 | 1.34 | 0.59 | 0.43 | 0.64 | 1.45 | 1.71 | 1.72 | 1.32 | 1.37 | 0.40 |
| 3.35 | 1.18 | 0.67 | 0.51 | 0.62 | 2.02 | 1.69 | 1.86 | 1.46 | 1.78 | 0.69 |
| 3.45 | 1.08 | 0.69 | 0.56 | 0.62 | 1.61 | 1.94 | 1.93 | 1.56 | 2.00 | 0.94 |
| 3.55 | 0.96 | 0.75 | 0.65 | 0.63 | 1.54 | 1.64 | 2.00 | 1.66 | 2.18 | 1.11 |
| 3.65 | 0.92 | 0.88 | 0.72 | 0.64 | 1.39 | 1.65 | 1.67 | 1.67 | 2.31 | 1.29 |
| 3.75 | 0.89 | 0.89 | 0.82 | 0.70 | 1.23 | 1.42 | 1.87 | 1.59 | 2.40 | 1.61 |
| 3.85 | 0.87 | 0.99 | 0.90 | 0.71 | 1.05 | 1.31 | 1.74 | 1.44 | 2.29 | 1.61 |
| 3.95 | 0.84 | 1.10 | 0.99 | 0.81 | 0.83 | 1.05 | 1.55 | 1.24 | 2.17 | 1.58 |
| 4.05 | 0.84 | 1.14 | 1.07 | 0.86 | 0.70 | 0.89 | 1.32 | 0.97 | 1.94 | 1.55 |
| 4.15 | 0.81 | 1.23 | 1.13 | 0.90 | 0.85 | 0.79 | 1.15 | 0.87 | 1.60 | 1.48 |
| 4.25 | 0.81 | 1.26 | 1.18 | 0.98 | 0.83 | 0.73 | 1.13 | 0.76 | 1.35 | 1.47 |
| 4.35 | 0.80 | 1.26 | 1.24 | 1.04 | 0.65 | 0.78 | 0.97 | 0.69 | 1.14 | 1.36 |
| 4.45 | 0.84 | 1.22 | 1.26 | 1.12 | 0.77 | 0.75 | 0.86 | 0.69 | 1.01 | 1.24 |
| 4.55 | 0.85 | 1.23 | 1.26 | 1.17 | 0.65 | 0.71 | 0.87 | 0.72 | 0.83 | 1.11 |
| 4.65 | 0.87 | 1.18 | 1.21 | 1.21 | 0.82 | 0.73 | 0.84 | 0.67 | 0.80 | 1.11 |
| 4.75 | 0.89 | 1.15 | 1.20 | 1.24 | 0.88 | 0.77 | 0.77 | 0.70 | 0.80 | 0.92 |
| 4.85 | 0.94 | 1.10 | 1.16 | 1.26 | 0.79 | 0.78 | 0.73 | 0.76 | 0.78 | 0.90 |
| 4.95 | 0.97 | 1.08 | 1.11 | 1.23 | 0.85 | 0.79 | 0.66 | 0.79 | 0.71 | 0.84 |
| 5.05 | 0.99 | 1.01 | 1.08 | 1.23 | 0.86 | 0.78 | 0.72 | 0.81 | 0.69 | 0.76 |
| 5.15 | 1.03 | 1.00 | 1.04 | 1.19 | 0.76 | 0.89 | 0.74 | 0.87 | 0.69 | 0.74 |
| 5.25 | 1.05 | 0.95 | 1.00 | 1.16 | 0.86 | 0.94 | 0.82 | 0.89 | 0.70 | 0.75 |
| 5.35 | 1.07 | 0.97 | 0.98 | 1.10 | 0.91 | 0.97 | 0.76 | 0.90 | 0.73 | 0.83 |
| 5.45 | 1.10 | 0.93 | 0.95 | 1.08 | 1.07 | 0.97 | 0.79 | 0.95 | 0.78 | 0.74 |
| 5.55 | 1.10 | 0.95 | 0.95 | 1.01 | 1.12 | 1.05 | 0.87 | 0.99 | 0.74 | 0.81 |
| 5.65 | 1.10 | 0.89 | 0.94 | 1.00 | 0.99 | 1.07 | 0.87 | 1.03 | 0.83 | 0.83 |
| 5.75 | 1.09 | 0.93 | 0.93 | 0.96 | 1.07 | 1.06 | 0.96 | 1.07 | 0.85 | 0.80 |
| 5.85 | 1.06 | 0.93 | 0.93 | 0.94 | 0.91 | 1.11 | 0.93 | 1.10 | 0.89 | 0.80 |
| 5.95 | 1.06 | 0.92 | 0.92 | 0.92 | 0.92 | 1.11 | 1.05 | 1.09 | 0.94 | 0.84 |

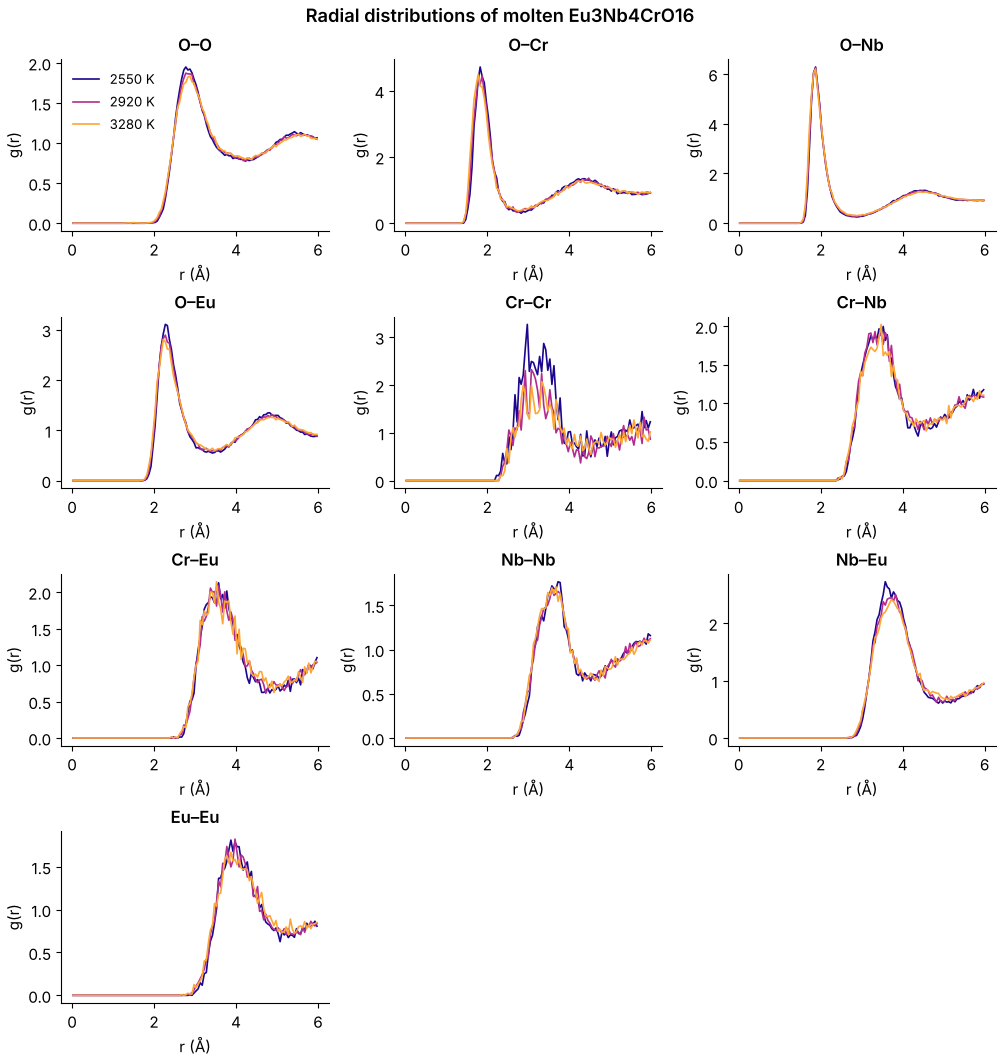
The radial distribution of each pair of elements in molten Eu3Nb4CrO16, at 2550, 2920 and 3280 K.

The number of neighbours is the integral of 4πr²ρ g(r) out to the minimum after the first peak, on the finer steps. A peak under 0.8 doesn't count, and a pair is left out unless g(r), smoothed, then falls to under 1 and under 0.6 of the peak within the range gathered.

| T (K) | Pair | Peak (Å) | Height | Minimum (Å) | Of the second round the first | Of the first round the second |
| --- | --- | --- | --- | --- | --- | --- |
| 2550 | O–O | 2.78 | 2.0 | 4.35 | 13.59 | 13.59 |
| 2920 | O–O | 2.78 | 1.9 | 4.25 | 12.26 | 12.26 |
| 3280 | O–O | 2.88 | 1.8 | 4.30 | 12.14 | 12.14 |
| 2550 | O–Cr | 1.83 | 4.7 | 2.85 | 0.31 | 4.96 |
| 2920 | O–Cr | 1.88 | 4.5 | 2.80 | 0.29 | 4.68 |
| 3280 | O–Cr | 1.78 | 4.5 | 2.80 | 0.28 | 4.50 |
| 2550 | O–Nb | 1.88 | 6.3 | 2.90 | 1.34 | 5.38 |
| 2920 | O–Nb | 1.88 | 6.2 | 2.90 | 1.32 | 5.26 |
| 3280 | O–Nb | 1.88 | 6.2 | 2.90 | 1.29 | 5.17 |
| 2550 | O–Eu | 2.27 | 3.1 | 3.45 | 1.40 | 7.44 |
| 2920 | O–Eu | 2.27 | 2.9 | 3.45 | 1.34 | 7.14 |
| 3280 | O–Eu | 2.23 | 2.8 | 3.50 | 1.32 | 7.03 |
| 2550 | Cr–Cr | 2.98 | 3.3 | 4.55 | 1.28 | 1.28 |
| 2920 | Cr–Cr | 3.08 | 2.3 | 4.40 | 0.85 | 0.85 |
| 2550 | Cr–Nb | 3.53 | 2.0 | 4.40 | 3.61 | 0.90 |
| 2920 | Cr–Nb | 3.33 | 1.9 | 4.50 | 3.75 | 0.94 |
| 3280 | Cr–Nb | 3.48 | 2.0 | 4.60 | 3.62 | 0.91 |
| 2550 | Cr–Eu | 3.58 | 2.1 | 4.75 | 3.49 | 1.16 |
| 2920 | Cr–Eu | 3.58 | 2.1 | 4.80 | 3.45 | 1.15 |
| 3280 | Cr–Eu | 3.53 | 2.1 | 4.95 | 3.62 | 1.21 |
| 2550 | Nb–Nb | 3.73 | 1.8 | 4.55 | 3.34 | 3.34 |
| 2920 | Nb–Nb | 3.58 | 1.7 | 4.55 | 3.20 | 3.20 |
| 3280 | Nb–Nb | 3.68 | 1.7 | 4.70 | 3.38 | 3.38 |
| 2550 | Nb–Eu | 3.58 | 2.7 | 5.10 | 4.72 | 6.29 |
| 2920 | Nb–Eu | 3.83 | 2.5 | 4.95 | 4.22 | 5.63 |
| 3280 | Nb–Eu | 3.73 | 2.4 | 5.10 | 4.24 | 5.65 |
| 2550 | Eu–Eu | 3.88 | 1.8 | 5.35 | 4.25 | 4.25 |
| 2920 | Eu–Eu | 3.98 | 1.8 | 5.45 | 4.30 | 4.30 |
| 3280 | Eu–Eu | 3.88 | 1.7 | 5.20 | 3.68 | 3.68 |

## Diffusion

The mean squared displacement of O, in Å²:

| Time (ps) | 2550 K | 2920 K | 3280 K |
| --- | --- | --- | --- |
| 0.1 | 0.71 | 0.89 | 1.08 |
| 0.2 | 1.20 | 1.60 | 1.99 |
| 0.3 | 1.63 | 2.25 | 2.87 |
| 0.4 | 2.03 | 2.87 | 3.72 |
| 0.7 | 3.14 | 4.65 | 6.18 |
| 1.2 | 4.88 | 7.45 | 10.16 |
| 1.9 | 7.29 | 11.26 | 15.53 |
| 3.1 | 11.37 | 17.59 | 24.49 |
| 5.0 | 17.73 | 27.16 | 38.45 |
| 7.5 | 25.91 | 39.66 | 56.86 |
| 10.0 | 34.38 | 52.48 | 74.20 |
| 12.5 | 42.84 | 65.22 | 92.61 |
| 15.0 | 50.92 | 78.43 | 111.24 |
| 17.5 | 58.73 | 91.46 | 130.62 |
| 20.0 | 67.37 | 103.12 | 146.88 |

The mean squared displacement of Cr, in Å²:

| Time (ps) | 2550 K | 2920 K | 3280 K |
| --- | --- | --- | --- |
| 0.1 | 0.43 | 0.55 | 0.64 |
| 0.2 | 0.81 | 1.11 | 1.36 |
| 0.3 | 1.15 | 1.64 | 2.06 |
| 0.4 | 1.45 | 2.15 | 2.75 |
| 0.7 | 2.27 | 3.58 | 4.79 |
| 1.2 | 3.49 | 5.78 | 7.99 |
| 1.9 | 5.14 | 8.68 | 12.40 |
| 3.1 | 8.15 | 13.47 | 19.78 |
| 5.0 | 12.77 | 20.66 | 30.44 |
| 7.5 | 19.36 | 31.20 | 45.45 |
| 10.0 | 26.28 | 41.39 | 58.13 |
| 12.5 | 33.93 | 50.73 | 72.12 |
| 15.0 | 42.12 | 60.32 | 85.22 |
| 17.5 | 48.90 | 70.43 | 100.16 |
| 20.0 | 60.60 | 79.17 | 108.74 |

The mean squared displacement of Nb, in Å²:

| Time (ps) | 2550 K | 2920 K | 3280 K |
| --- | --- | --- | --- |
| 0.1 | 0.29 | 0.35 | 0.41 |
| 0.2 | 0.58 | 0.75 | 0.93 |
| 0.3 | 0.83 | 1.14 | 1.44 |
| 0.4 | 1.05 | 1.50 | 1.95 |
| 0.7 | 1.65 | 2.55 | 3.43 |
| 1.2 | 2.57 | 4.19 | 5.81 |
| 1.9 | 3.82 | 6.48 | 8.97 |
| 3.1 | 5.93 | 10.28 | 14.21 |
| 5.0 | 9.06 | 15.91 | 22.37 |
| 7.5 | 13.06 | 23.27 | 33.05 |
| 10.0 | 16.93 | 30.45 | 43.24 |
| 12.5 | 20.86 | 38.33 | 53.48 |
| 15.0 | 24.63 | 46.18 | 63.95 |
| 17.5 | 27.92 | 53.34 | 75.24 |
| 20.0 | 31.36 | 60.57 | 85.14 |

The mean squared displacement of Eu, in Å²:

| Time (ps) | 2550 K | 2920 K | 3280 K |
| --- | --- | --- | --- |
| 0.1 | 0.30 | 0.35 | 0.40 |
| 0.2 | 0.73 | 0.90 | 1.05 |
| 0.3 | 1.06 | 1.40 | 1.68 |
| 0.4 | 1.34 | 1.85 | 2.28 |
| 0.7 | 2.05 | 3.10 | 3.96 |
| 1.2 | 3.14 | 5.05 | 6.68 |
| 1.9 | 4.61 | 7.77 | 10.44 |
| 3.1 | 7.14 | 12.37 | 16.80 |
| 5.0 | 11.02 | 19.34 | 26.86 |
| 7.5 | 16.27 | 28.59 | 39.64 |
| 10.0 | 21.80 | 38.05 | 52.51 |
| 12.5 | 27.50 | 47.63 | 64.97 |
| 15.0 | 32.48 | 57.33 | 76.04 |
| 17.5 | 37.35 | 67.67 | 88.93 |
| 20.0 | 41.71 | 77.65 | 101.67 |

D is a sixth of the slope between a tenth and four tenths of the run, with an error from resampling the atoms. The table has it in 10⁻⁵ cm²/s, which is a tenth of an Å²/ps.

| Element | 2550 K | 2920 K | 3280 K |
| --- | --- | --- | --- |
| O | 5.50 ± 0.18 | 8.51 ± 0.36 | 12.14 ± 0.40 |
| Cr | 5.20 ± 0.77 | 6.50 ± 1.12 | 8.84 ± 1.25 |
| Nb | 2.48 ± 0.19 | 5.00 ± 0.36 | 6.99 ± 0.50 |
| Eu | 3.45 ± 0.21 | 6.48 ± 0.64 | 8.25 ± 0.61 |

## Ionic conductivity

If the ions moved independently with their nominal charges, σ would be Σ N q² D / (V kT), which is 16.02 S/cm when q is in e, D in Å²/ps, V in Å³ and kT in eV. At 2550 K that is 16.02 × (288 × 2² × 0.5502 + 18 × 3² × 0.5201 + 72 × 5² × 0.2484 + 54 × 3² × 0.3450)/(6813 × 0.2197) = 14.26 S/cm. Ions that are bound in a complex move together and carry less. So the second value uses the growth of the squared total dipole, Σ q r, between 1 and 3 ps, in the place of 6 t Σ N q² D. Its error is from five blocks.

| T (K) | Independent (S/cm) | Dipole's growth over 6 t V (e²/Å ps) | Together (S/cm) |
| --- | --- | --- | --- |
| 2550 | 14.26 ± 0.47 | 8.80e-2 ± 1.81e-2 | 6.42 ± 1.32 |
| 2920 | 20.47 ± 0.76 | 1.59e-1 ± 2.33e-2 | 10.14 ± 1.48 |
| 3280 | 24.26 ± 0.81 | 1.79e-1 ± 3.45e-2 | 10.14 ± 1.96 |

## Viscosity

The viscosity is V/kT times the integral of a shear stress's correlation with itself. Five independent shear stresses were followed, each in two halves of the run, and the error is the standard error of those ten. The table has the integral in mPa s against its upper limit.

| Limit (ps) | 2550 K | 2920 K | 3280 K |
| --- | --- | --- | --- |
| 0.2 | 2.98 ± 0.15 | 2.10 ± 0.11 | 1.82 ± 0.13 |
| 0.4 | 3.58 ± 0.31 | 2.39 ± 0.16 | 2.09 ± 0.15 |
| 0.6 | 3.93 ± 0.39 | 2.47 ± 0.17 | 2.05 ± 0.19 |
| 0.8 | 4.00 ± 0.42 | 2.54 ± 0.19 | 2.08 ± 0.21 |
| 1.0 | 4.03 ± 0.43 | 2.58 ± 0.18 | 2.12 ± 0.26 |
| 1.2 | 4.12 ± 0.44 | 2.69 ± 0.22 | 2.10 ± 0.27 |
| 1.4 | 4.25 ± 0.44 | 2.74 ± 0.28 | 2.13 ± 0.27 |
| 1.6 | 4.29 ± 0.40 | 2.83 ± 0.31 | 2.17 ± 0.27 |
| 1.8 | 4.17 ± 0.40 | 2.98 ± 0.37 | 2.20 ± 0.32 |
| 2.0 | 4.15 ± 0.46 | 2.94 ± 0.36 | 2.24 ± 0.34 |
| 2.2 | 3.95 ± 0.49 | 2.98 ± 0.33 | 2.37 ± 0.35 |
| 2.4 | 3.54 ± 0.54 | 2.99 ± 0.29 | 2.40 ± 0.36 |
| 2.6 | 3.30 ± 0.62 | 3.01 ± 0.31 | 2.49 ± 0.35 |
| 2.8 | 3.31 ± 0.75 | 3.11 ± 0.35 | 2.39 ± 0.36 |
| 3.0 | 3.14 ± 0.79 | 3.14 ± 0.44 | 2.26 ± 0.37 |
| 3.2 | 2.98 ± 0.75 | 3.22 ± 0.46 | 2.24 ± 0.39 |
| 3.4 | 3.10 ± 0.78 | 3.09 ± 0.45 | 2.29 ± 0.42 |
| 3.6 | 3.01 ± 0.79 | 2.86 ± 0.46 | 2.32 ± 0.48 |
| 3.8 | 2.90 ± 0.81 | 2.84 ± 0.53 | 2.28 ± 0.53 |
| 4.0 | 3.12 ± 0.83 | 2.99 ± 0.59 | 2.12 ± 0.58 |

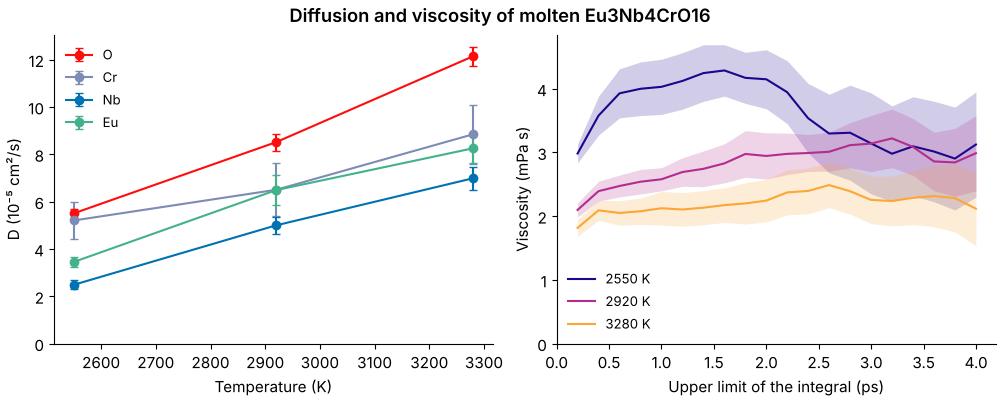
Each element's diffusion coefficient in molten Eu3Nb4CrO16 against temperature (left), and the Green–Kubo integral of its shear stress with its standard error (right). Its noise grows with the limit, so a viscosity is read from the first stretch that rises by under 15%, if there is one, and leaves out any later drift.

Noise grows with the limit, so the value taken is the mean over the first stretch, from 0.6, 1, 1.4 or 2 ps to twice that, in which the integral rises by under 15%. Half that stretch's change is added to its error in quadrature. Failing such a stretch the last is used, and gives only a lower limit if the rise is larger than the error. At 2550 K it is 4.02 ± 0.43 mPa s, from 0.6 to 1.2 ps. At 2920 K it is 2.57 ± 0.22 mPa s, from 0.6 to 1.2 ps. At 3280 K it is 2.09 ± 0.23 mPa s, from 0.6 to 1.2 ps.
